# Isotope shifts of the vibrations: NaCr3Cl8O, polymorph F1

The nominal charges in NaCr3Cl8O are Na +1, Cr +3, Cl -1 and O -2.

The state of this polymorph that was run is S1.

The modes are from r²SCAN+rVV10 with a Hubbard U of 3.52 eV on Cr, in our DFT code. The log of the vibrations tells of the spins and the U.

Changing an isotope changes the masses and leaves the force constants alone, so the shifts show which atoms each line belongs to. The dynamical matrix was built again from the force constants that were calculated for the vibrations at Γ, with each of the elements below in turn given another mass, and modes were paired by the overlap of their eigenvectors. A star marks a pair whose squared overlap is under 0.7, where the new mass mixes neighbouring modes and the shift means little. The masses are physical constants.

| Element | Usual mass (amu) | Substituted mass (amu) |
| --- | --- | --- |
| O | 15.999 | 17.999 |
| Cl | 35.450 | 36.966 |
| Cr | 51.996 | 53.939 |

| cm⁻¹ | Symmetry | O's share (%), and shift with ¹⁸O (cm⁻¹) | Cl's share (%), and shift with ³⁷Cl (cm⁻¹) | Cr's share (%), and shift with ⁵⁴Cr (cm⁻¹) |
| --- | --- | --- | --- | --- |
| 38.1 | Ag | 3, -0.08 | 67, -0.54 | 27, -0.19 |
| 38.8 | Au | 2, -0.04 | 74, -0.60 | 22, -0.16 |
| 51.1 | Ag | 2, -0.07 | 63, -0.68 | 30, -0.28 |
| 54.3 | Au | 1, -0.04 | 68, -0.78 | 27, -0.27 |
| 98.9 | Au | 1, -0.07 | 80, -1.65 | 17, -0.31 |
| 99.1 | Ag | 2, -0.14 | 72, -1.51 | 18, -0.35 |
| 102.1 | Ag | 2, -0.15 | 75, -1.61 | 18, -0.34 |
| 106.1 | Ag | 2, -0.10 | 50, -1.19 | 9, -0.18 |
| 108.6 | Au | 1, -0.05 | 57, -1.46 | 9, -0.19 |
| 110.5 | Ag | 0, -0.03 | 48, -1.09 | 8, -0.15 |
| 110.6 | Au | 1, -0.09 | 42, -0.85 | 16, -0.33 |
| 114.5 | Au | 1, -0.06 | 33, -0.81 | 6, -0.12 |
| 117.9 | Ag | 0, -0.01 | 77, -2.00 | 3, -0.08 |
| 119.7 | Ag | 1, -0.08 | 81, -1.97 | 7, -0.15 |
| 122.7 | Au | 1, -0.06 | 82, -2.09 | 5, -0.11 |
| 124.1 | Ag | 1, -0.10 | 58, -1.37 | 6, -0.14 |
| 128.8 | Ag | 6, -0.52 | 61, -1.65 | 21, -0.49 |
| 130.4 | Au | 2, -0.22 | 73, -1.97 | 16, -0.40 |
| 133.5 | Au | 2, -0.19 | 79, -2.21 | 9, -0.23 |
| 137.2 | Ag | 0, -0.02 | 87, -2.46 | 1, -0.03 |
| 140.9 | Au | 1, -0.09 | 68, -1.95 | 12, -0.32 |
| 144.6 | Au | 3, -0.28 | 81, -2.44 | 15, -0.40 |
| 145.4 | Ag | 4, -0.35 | 74, -2.22 | 12, -0.32 |
| 156.1 | Au | 0, -0.02 | 90, -2.90 | 8, -0.22 |
| 164.0 | Ag | 1, -0.09 | 76, -2.69 | 21, -0.75 |
| 164.7 | Au | 1, -0.09 | 86, -2.95 | 8, -0.25 |
| 167.9 | Ag | 4, -0.38 | 53, -1.81 | 43, -1.26 |
| 171.5 | Ag | 4, -0.50 | 74, -2.61 | 19, -0.59 |
| 178.5 | Au | 2, -0.26 | 71, -2.66 | 24, -0.79 |
| 188.9 | Ag | 4, -0.67 | 57, -2.42 | 29, -1.02 |
| 189.7 | Ag | 6, -0.45 | 60, -2.22 | 24, -0.87 |
| 194.4 | Au | 5, -0.72 | 59, -2.47 | 23, -0.85 |
| 201.1 | Au | 3, -0.45 | 61, -2.63 | 29, -1.08 |
| 205.3 | Ag | 1, -0.11 | 36, -1.58 | 20, -0.75 |
| 207.2 | Ag | 2, -0.21 | 59, -2.63 | 39, -1.51 |
| 213.8 | Au | 1, -0.10 | 53, -2.28 | 1, -0.03 |
| 225.4 | Ag | 0, -0.07 | 91, -4.27 | 5, -0.20 |
| 228.8 | Ag | 1, -0.14 | 90, -4.25 | 9, -0.38 |
| 230.8 | Au | 1, -0.18 | 94, -4.53 | 4, -0.20 |
| 235.3 | Ag | 6, -0.92 | 76, -3.67 | 18, -0.75 |
| 236.8 | Au | 11, -2.53 | 80, -4.03 | 8, -0.37 |
| 241.9 | Ag | 0, -0.09 | 94, -4.71 | 6, -0.27 |
| 242.4 | Au | 13, -1.86 | 77, -3.95 | 7, -0.31 |
| 243.6 | Ag | 2, -0.45 | 92, -4.64 | 6, -0.24 |
| 250.0 | Au | 9, -1.32 | 75, -3.86 | 14, -0.64 |
| 254.3 | Au | 5, -0.77 | 82, -4.39 | 11, -0.55 |
| 255.9 | Ag | 6, -2.24 | 83, -4.52 | 9, -0.45 |
| 264.2 | Au | 20, -2.68 | 70, -3.77 | 10, -0.51 |
| 264.6 | Ag | 33, -5.65* | 57, -3.51 | 9, -0.48 |
| 267.2 | Au | 1, -0.22 | 84, -4.69 | 11, -0.57 |
| 267.7 | Ag | 21, -0.95 | 69, -3.39 | 10, -0.47 |
| 270.7 | Au | 8, -0.76 | 75, -4.12 | 16, -0.76 |
| 272.9 | Ag | 2, -0.25 | 80, -4.55 | 10, -0.52 |
| 286.5 | Ag | 2, -0.21 | 67, -4.19 | 31, -1.77 |
| 287.4 | Au | 2, -0.25 | 58, -3.52 | 40, -2.06 |
| 292.6 | Au | 3, -0.44 | 93, -5.53 | 4, -0.22 |
| 293.7 | Ag | 1, -0.14 | 69, -4.16 | 30, -1.66 |
| 295.1 | Ag | 1, -0.11 | 70, -3.94 | 29, -1.30 |
| 297.6 | Au | 2, -0.33 | 46, -2.79 | 52, -2.73 |
| 299.9 | Ag | 2, -0.34 | 49, -2.93 | 47, -2.50 |
| 302.2 | Au | 8, -1.12 | 47, -2.89 | 42, -2.28 |
| 317.9 | Ag | 4, -0.77 | 45, -2.90 | 48, -2.73 |
| 331.0 | Au | 6, -1.18 | 35, -2.41 | 55, -3.28 |
| 333.2 | Ag | 6, -0.99 | 40, -2.73 | 53, -3.16 |
| 335.0 | Au | 2, -0.32 | 39, -2.69 | 58, -3.49 |
| 338.6 | Ag | 4, -0.70 | 30, -2.06 | 65, -3.96 |
| 343.7 | Au | 1, -0.29 | 39, -2.74 | 58, -3.61 |
| 350.8 | Ag | 1, -0.12 | 34, -2.46 | 65, -4.09 |
| 367.0 | Au | 1, -0.34 | 29, -2.18 | 69, -4.59 |
| 367.8 | Ag | 1, -0.30 | 36, -2.71 | 62, -4.10 |
| 370.7 | Au | 3, -0.71 | 35, -2.67 | 60, -4.02 |
| 611.0 | Ag | 80, -27.68 | 0, -0.05 | 19, -2.03 |
| 611.7 | Au | 80, -27.59 | 0, -0.06 | 19, -2.07 |
| 640.0 | Au | 84, -30.36 | 1, -0.08 | 16, -1.80 |
| 664.7 | Ag | 83, -31.24 | 0, -0.06 | 17, -1.98 |

For a small change of mass, or a mode that the element dominates, and unless the mode mixes with a near one of its own symmetry, a shift is close to ω[√(1 − s(1 − m/m′)) − 1], where m and m′ are the two masses and s is the element's share of the kinetic energy. That is exact for a diatomic molecule, and for any mode to first order in the change of mass. For the mode at 665 cm⁻¹ (Ag) with ¹⁸O that is 664.7 × [√(1 − 0.828 × 0.1111) − 1] = -31.31 cm⁻¹, against -31.24 from the whole matrix. The shifts are harmonic, and leave out the change of volume and the disorder of a mixture of isotopes.

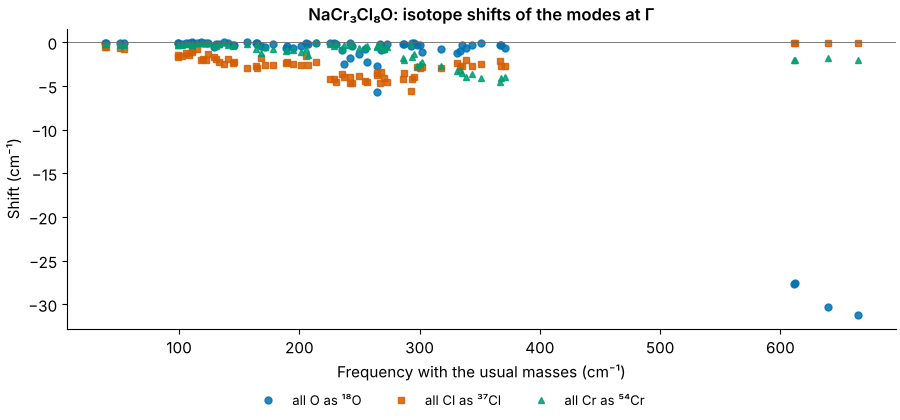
How far each real mode at Γ of polymorph F1 of NaCr3Cl8O moves when all atoms of one element are given another isotope's mass.
